# The search for the structures of ThMn3Re2 (part 2 of 2)

ThMn3Re2 is treated as an alloy, with no charges. A search relaxed 13125 starts, in cells of up to 60 atoms, and found 1080 distinct states, numbered from the lowest. These energies come from the open learned potential PET-OMat (pet-omat-s v1.0.0), an open potential that learned PBE, not from DFT, and are for static structures at zero pressure. They are in meV per atom above the lowest state. A structure is given by its space group, its conventional cell in Å and degrees, and one atom of each site, with its Wyckoff position and fractional coordinates. Wave vectors and meshes refer to the primitive cell that was calculated, which isn't always the one printed. An atom's neighbours are those within 1.2 times the distance of its nearest, with each distance scaled by the two atoms' covalent radii, and any within the sum of those radii.

## The low-lying structures

S27, with 36 atoms in the cell that was calculated:
P1; a 4.651, b 8.170, c 15.663, α 76.6, β 81.5, γ 90.0
Th 0.937 0.143 0.127
Th 0.852 0.722 0.296
Th 0.445 0.789 0.109
Th 0.813 0.069 0.372
Th 0.365 0.370 0.269
Th 0.489 0.424 0.021
Mn 0.016 0.969 0.970
Mn 0.475 0.893 0.569
Mn 0.211 0.631 0.577
Mn 0.650 0.247 0.700
Mn 0.955 0.892 0.569
Mn 0.520 0.113 0.963
Mn 0.331 0.108 0.827
Mn 0.585 0.363 0.830
Mn 0.372 0.995 0.255
Mn 0.842 0.108 0.826
Mn 0.751 0.675 0.498
Mn 0.966 0.392 0.575
Mn 0.716 0.136 0.568
Mn 0.150 0.749 0.700
Mn 0.458 0.392 0.575
Mn 0.830 0.602 0.832
Mn 0.089 0.867 0.823
Mn 0.337 0.602 0.832
Re 0.285 0.538 0.430
Re 0.046 0.309 0.910
Re 0.135 0.402 0.731
Re 0.285 0.848 0.430
Re 0.166 0.096 0.669
Re 0.927 0.523 0.144
Re 0.547 0.825 0.908
Re 0.636 0.901 0.730
Re 0.784 0.386 0.431
Re 0.012 0.658 0.976
Re 0.665 0.596 0.670
Re 0.254 0.177 0.492
Th has 13 or 15 neighbours at 2.88–3.95 Å (uncounted ones from 3.49); Mn has 9 to 14 neighbours at 2.23–3.35 Å; Re has 9 to 16 neighbours at 2.52–3.45 Å (uncounted ones from 3.06).
Volume 15.89 Å³/atom. Energy +17.5 meV/atom.

S28, with 36 atoms in the cell that was calculated:
P1; a 4.642, b 8.184, c 15.600, α 76.7, β 81.5, γ 90.0
Th 0.940 0.132 0.121
Th 0.857 0.715 0.286
Th 0.449 0.784 0.101
Th 0.815 0.067 0.369
Th 0.365 0.367 0.268
Th 0.491 0.436 0.020
Mn 0.021 0.967 0.960
Mn 0.286 0.535 0.426
Mn 0.471 0.896 0.564
Mn 0.212 0.631 0.575
Mn 0.652 0.252 0.695
Mn 0.963 0.896 0.564
Mn 0.333 0.108 0.822
Mn 0.586 0.364 0.829
Mn 0.372 0.977 0.257
Mn 0.845 0.108 0.822
Mn 0.551 0.831 0.900
Mn 0.972 0.391 0.570
Mn 0.718 0.137 0.563
Mn 0.152 0.750 0.696
Mn 0.456 0.391 0.570
Mn 0.827 0.608 0.830
Mn 0.091 0.869 0.819
Mn 0.343 0.608 0.830
Re 0.048 0.316 0.906
Re 0.136 0.404 0.728
Re 0.289 0.840 0.421
Re 0.520 0.109 0.964
Re 0.168 0.098 0.664
Re 0.755 0.672 0.490
Re 0.929 0.510 0.141
Re 0.637 0.904 0.726
Re 0.787 0.388 0.425
Re 0.016 0.671 0.970
Re 0.666 0.598 0.668
Re 0.257 0.185 0.486
Th has 15 neighbours at 2.96–4.03 Å; Mn has 9 to 14 neighbours at 2.24–3.33 Å (uncounted ones from 2.82); Re has 9 to 16 neighbours at 2.39–3.43 Å (uncounted ones from 3.21).
Volume 15.83 Å³/atom. Energy +17.9 meV/atom.

S29, with 36 atoms in the cell that was calculated:
P1; a 4.661, b 8.205, c 15.639, α 104.9, β 98.6, γ 90.0
Th 0.466 0.536 0.931
Th 0.047 0.942 0.096
Th 0.962 0.178 0.925
Th 0.550 0.281 0.100
Th 0.092 0.609 0.184
Th 0.920 0.755 0.840
Mn 0.390 0.230 0.780
Mn 0.619 0.845 0.237
Mn 0.945 0.289 0.384
Mn 0.694 0.036 0.389
Mn 0.757 0.273 0.515
Mn 0.441 0.289 0.384
Mn 0.626 0.130 0.252
Mn 0.562 0.243 0.639
Mn 0.823 0.505 0.646
Mn 0.547 0.748 0.095
Mn 0.077 0.243 0.639
Mn 0.444 0.783 0.379
Mn 0.190 0.533 0.380
Mn 0.257 0.762 0.514
Mn 0.935 0.783 0.379
Mn 0.071 0.744 0.646
Mn 0.317 0.998 0.634
Mn 0.576 0.744 0.646
Re 0.360 0.524 0.721
Re 0.271 0.450 0.542
Re 0.891 0.379 0.784
Re 0.241 0.085 0.482
Re 0.152 0.000 0.305
Re 0.480 0.932 0.963
Re 0.118 0.279 0.237
Re 0.860 0.036 0.720
Re 0.770 0.942 0.539
Re 0.395 0.938 0.790
Re 0.741 0.584 0.483
Re 0.651 0.489 0.303
Th has 11 to 15 neighbours at 2.66–3.86 Å (uncounted ones from 3.86); Mn has 7 to 12 neighbours at 2.14–3.43 Å (uncounted ones from 3.33); Re has 10 to 16 neighbours at 2.44–3.40 Å (uncounted ones from 3.28).
Volume 15.86 Å³/atom. Energy +18.2 meV/atom.

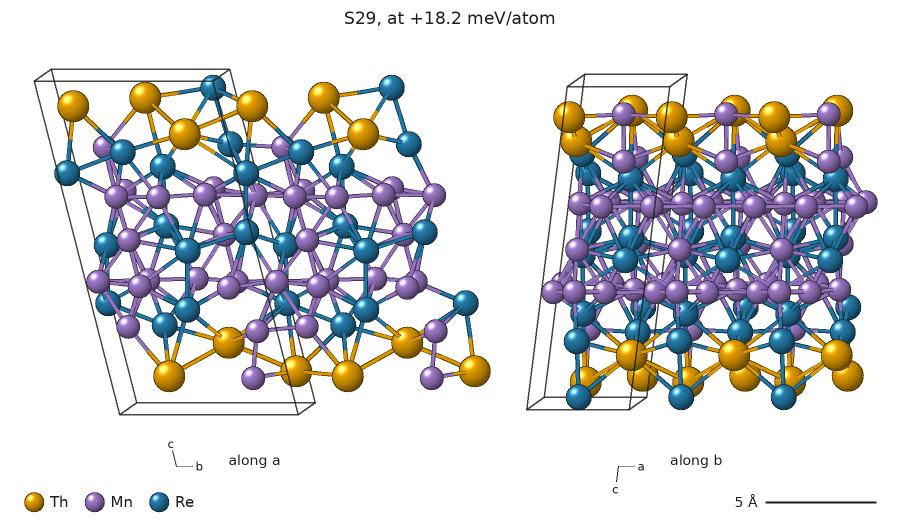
S29, at +18.2 meV/atom, seen along a (left) and along b (right), with its conventional cell outlined.

S30, with 36 atoms in the cell that was calculated:
Cm; a 30.354, b 4.655, c 8.212, α 90.0, β 99.4, γ 90.0
Th 2a 0.173 0.500 0.553
Th 2a 0.305 0.500 0.923
Th 2a 0.258 0.000 0.632
Th 2a 0.128 0.000 0.782
Th 2a 0.171 0.000 0.195
Th 2a 0.263 0.500 0.265
Mn 2a 0.200 0.500 0.925
Mn 4b 0.404 0.244 0.561
Mn 2a 0.401 0.500 0.815
Mn 2a 0.468 0.500 0.687
Mn 4b 0.033 0.255 0.805
Mn 2a 0.032 0.000 0.554
Mn 2a 0.106 0.500 0.957
Mn 4b 0.401 0.747 0.055
Mn 2a 0.405 0.000 0.314
Mn 2a 0.466 0.000 0.177
Mn 2a 0.329 0.000 0.124
Mn 4b 0.031 0.758 0.307
Mn 2a 0.031 0.500 0.050
Mn 2a 0.104 0.000 0.419
Re 2a 0.072 0.500 0.572
Re 2a 0.483 0.000 0.523
Re 2a 0.332 0.500 0.589
Re 2a 0.454 0.000 0.839
Re 2a 0.364 0.000 0.784
Re 2a 0.234 0.000 0.971
Re 2a 0.332 0.000 0.428
Re 2a 0.070 0.000 0.078
Re 2a 0.482 0.500 0.026
Re 2a 0.101 0.500 0.262
Re 2a 0.453 0.500 0.343
Re 2a 0.365 0.500 0.287
Th has 12 or 15 neighbours at 2.87–4.10 Å (uncounted ones from 3.96); Mn has 10 or 12 neighbours at 2.25–3.44 Å (uncounted ones from 2.89); Re has 9 to 16 neighbours at 2.49–3.36 Å (uncounted ones from 2.96).
Volume 15.90 Å³/atom. Energy +18.9 meV/atom.

S31, with 36 atoms in the cell that was calculated:
Cm; a 30.806, b 4.704, c 8.168, α 90.0, β 104.6, γ 90.0
Th 2a 0.465 0.000 0.379
Th 2a 0.043 0.000 0.148
Th 2a 0.459 0.500 0.727
Th 2a 0.049 0.500 0.822
Th 2a 0.089 0.000 0.570
Th 2a 0.415 0.500 0.066
Mn 2a 0.388 0.000 0.533
Mn 2a 0.120 0.500 0.429
Mn 4b 0.189 0.251 0.093
Mn 2a 0.190 0.500 0.347
Mn 2a 0.255 0.500 0.236
Mn 2a 0.119 0.500 0.119
Mn 4b 0.317 0.759 0.383
Mn 2a 0.320 0.500 0.130
Mn 2a 0.051 0.500 0.240
Mn 4b 0.188 0.750 0.596
Mn 2a 0.187 0.000 0.844
Mn 2a 0.255 0.000 0.745
Mn 4b 0.320 0.253 0.890
Mn 2a 0.314 0.000 0.624
Re 2a 0.358 0.000 0.183
Re 2a 0.267 0.000 0.084
Re 2a 0.390 0.500 0.389
Re 2a 0.238 0.000 0.390
Re 2a 0.149 0.000 0.303
Re 2a 0.477 0.000 0.020
Re 2a 0.117 0.000 0.955
Re 2a 0.356 0.500 0.667
Re 2a 0.267 0.500 0.587
Re 2a 0.392 0.000 0.833
Re 2a 0.239 0.500 0.891
Re 2a 0.149 0.500 0.810
Th has 12 to 15 neighbours at 2.46–4.13 Å (uncounted ones from 3.55); Mn has 7 to 13 neighbours at 2.26–3.40 Å (uncounted ones from 3.01); Re has 10 to 16 neighbours at 2.42–3.38 Å (uncounted ones from 3.29).
Volume 15.91 Å³/atom. Energy +18.9 meV/atom.

S32, with 36 atoms in the cell that was calculated:
P1; a 4.656, b 8.176, c 15.674, α 76.5, β 81.5, γ 90.0
Th 0.927 0.134 0.147
Th 0.844 0.711 0.310
Th 0.436 0.781 0.127
Th 0.803 0.061 0.393
Th 0.355 0.360 0.286
Th 0.480 0.415 0.040
Mn 0.007 0.960 0.989
Mn 0.459 0.888 0.587
Mn 0.201 0.622 0.597
Mn 0.641 0.238 0.719
Mn 0.953 0.888 0.587
Mn 0.511 0.105 0.982
Mn 0.321 0.099 0.845
Mn 0.576 0.354 0.849
Mn 0.361 0.986 0.278
Mn 0.833 0.099 0.845
Mn 0.959 0.380 0.595
Mn 0.707 0.126 0.586
Mn 0.140 0.741 0.719
Mn 0.445 0.380 0.594
Mn 0.821 0.593 0.851
Mn 0.080 0.859 0.842
Mn 0.328 0.594 0.851
Mn 0.245 0.169 0.510
Re 0.275 0.522 0.449
Re 0.037 0.299 0.929
Re 0.125 0.393 0.750
Re 0.277 0.840 0.444
Re 0.156 0.088 0.687
Re 0.743 0.667 0.514
Re 0.918 0.513 0.162
Re 0.538 0.817 0.926
Re 0.626 0.892 0.749
Re 0.774 0.370 0.450
Re 0.003 0.649 0.995
Re 0.655 0.587 0.690
Th has 13 or 15 neighbours at 2.87–3.93 Å (uncounted ones from 3.50); Mn has 9 to 14 neighbours at 2.25–3.45 Å (uncounted ones from 3.50); Re has 9 to 16 neighbours at 2.52–3.47 Å (uncounted ones from 3.09).
Volume 15.93 Å³/atom. Energy +18.9 meV/atom.

S33, with 36 atoms in the cell that was calculated:
P1; a 4.657, b 8.183, c 15.743, α 103.3, β 98.5, γ 90.0
Th 0.047 0.263 0.093
Th 0.642 0.636 0.284
Th 0.560 0.926 0.120
Th 0.688 0.059 0.377
Th 0.153 0.297 0.306
Th 0.512 0.496 0.023
Mn 0.982 0.980 0.965
Mn 0.220 0.585 0.441
Mn 0.538 0.060 0.569
Mn 0.290 0.805 0.581
Mn 0.853 0.524 0.706
Mn 0.032 0.060 0.569
Mn 0.482 0.127 0.965
Mn 0.161 0.004 0.828
Mn 0.416 0.262 0.831
Mn 0.134 0.900 0.266
Mn 0.667 0.004 0.827
Mn 0.047 0.561 0.579
Mn 0.786 0.301 0.572
Mn 0.349 0.039 0.699
Mn 0.533 0.562 0.580
Mn 0.665 0.505 0.836
Mn 0.912 0.759 0.825
Mn 0.173 0.505 0.836
Re 0.953 0.277 0.907
Re 0.865 0.210 0.730
Re 0.212 0.874 0.425
Re 0.337 0.354 0.675
Re 0.747 0.771 0.495
Re 0.075 0.671 0.149
Re 0.456 0.795 0.912
Re 0.367 0.712 0.734
Re 0.718 0.436 0.438
Re 0.990 0.687 0.980
Re 0.836 0.853 0.673
Re 0.249 0.282 0.498
Th has 10 to 15 neighbours at 2.69–3.95 Å (uncounted ones from 3.47); Mn has 9 to 12 neighbours at 2.26–3.30 Å; Re has 9 to 16 neighbours at 2.29–3.48 Å (uncounted ones from 3.27).
Volume 16.03 Å³/atom. Energy +19.0 meV/atom.

S34, with 36 atoms in the cell that was calculated:
P1; a 4.655, b 8.184, c 15.673, α 76.7, β 81.5, γ 90.0
Th 0.083 0.867 0.882
Th 0.165 0.288 0.718
Th 0.573 0.215 0.901
Th 0.205 0.936 0.637
Th 0.653 0.638 0.742
Th 0.529 0.579 0.991
Mn 0.004 0.029 0.040
Mn 0.974 0.692 0.099
Mn 0.059 0.108 0.439
Mn 0.809 0.372 0.430
Mn 0.369 0.755 0.308
Mn 0.548 0.108 0.439
Mn 0.500 0.886 0.046
Mn 0.175 0.893 0.182
Mn 0.435 0.639 0.177
Mn 0.648 0.017 0.751
Mn 0.690 0.893 0.182
Mn 0.564 0.614 0.433
Mn 0.304 0.868 0.440
Mn 0.870 0.254 0.308
Mn 0.051 0.614 0.433
Mn 0.684 0.400 0.176
Mn 0.931 0.134 0.185
Mn 0.187 0.401 0.176
Re 0.734 0.470 0.579
Re 0.886 0.602 0.275
Re 0.733 0.155 0.582
Re 0.854 0.907 0.339
Re 0.268 0.329 0.512
Re 0.089 0.489 0.869
Re 0.473 0.175 0.101
Re 0.384 0.102 0.278
Re 0.235 0.623 0.578
Re 0.007 0.340 0.033
Re 0.356 0.407 0.336
Re 0.766 0.826 0.517
Th has 14 or 15 neighbours at 2.84–3.95 Å (uncounted ones from 3.48); Mn has 8 to 13 neighbours at 2.26–3.34 Å (uncounted ones from 2.83); Re has 9 to 16 neighbours at 2.52–3.48 Å (uncounted ones from 3.09).
Volume 15.96 Å³/atom. Energy +19.3 meV/atom.

S35, with 36 atoms in the cell that was calculated:
Cm; a 30.269, b 4.673, c 8.227, α 90.0, β 100.1, γ 90.0
Th 2a 0.326 0.000 0.443
Th 2a 0.199 0.000 0.094
Th 2a 0.243 0.500 0.380
Th 2a 0.372 0.500 0.212
Th 2a 0.330 0.500 0.794
Th 2a 0.238 0.000 0.739
Mn 2a 0.304 0.000 0.070
Mn 4b 0.095 0.745 0.439
Mn 2a 0.099 0.000 0.185
Mn 2a 0.032 0.000 0.309
Mn 4b 0.466 0.756 0.188
Mn 2a 0.468 0.500 0.440
Mn 2a 0.392 0.000 0.032
Mn 2a 0.265 0.500 0.025
Mn 4b 0.100 0.245 0.946
Mn 2a 0.094 0.500 0.683
Mn 2a 0.034 0.500 0.821
Mn 4b 0.469 0.258 0.687
Mn 2a 0.468 0.000 0.945
Mn 2a 0.396 0.500 0.571
Re 2a 0.428 0.000 0.421
Re 2a 0.017 0.500 0.472
Re 2a 0.169 0.000 0.415
Re 2a 0.047 0.500 0.158
Re 2a 0.137 0.500 0.218
Re 2a 0.169 0.500 0.571
Re 2a 0.429 0.500 0.914
Re 2a 0.018 0.000 0.971
Re 2a 0.171 0.500 0.886
Re 2a 0.398 0.000 0.729
Re 2a 0.047 0.000 0.657
Re 2a 0.136 0.000 0.717
Th has 12 or 15 neighbours at 2.89–3.92 Å; Mn has 10 to 12 neighbours at 2.26–3.44 Å (uncounted ones from 3.19); Re has 11 to 16 neighbours at 2.52–3.45 Å (uncounted ones from 3.10).
Volume 15.91 Å³/atom. Energy +19.8 meV/atom.

S36, with 36 atoms in the cell that was calculated:
P1; a 4.639, b 8.166, c 15.613, α 98.0, β 98.5, γ 90.0
Th 0.661 0.647 0.300
Th 0.269 0.661 0.515
Th 0.177 0.363 0.332
Th 0.189 0.947 0.355
Th 0.767 0.314 0.511
Th 0.806 0.957 0.590
Mn 0.644 0.585 0.787
Mn 0.902 0.840 0.782
Mn 0.966 0.708 0.909
Mn 0.166 0.585 0.787
Mn 0.334 0.456 0.646
Mn 0.096 0.764 0.171
Mn 0.281 0.824 0.038
Mn 0.028 0.566 0.035
Mn 0.779 0.824 0.038
Mn 0.146 0.081 0.782
Mn 0.406 0.340 0.790
Mn 0.466 0.197 0.910
Mn 0.660 0.081 0.782
Mn 0.337 0.155 0.651
Mn 0.789 0.319 0.037
Mn 0.532 0.068 0.044
Mn 0.097 0.451 0.173
Mn 0.270 0.319 0.037
Re 0.672 0.144 0.322
Re 0.364 0.813 0.706
Re 0.566 0.591 0.112
Re 0.482 0.544 0.942
Re 0.604 0.931 0.186
Re 0.452 0.864 0.883
Re 0.835 0.619 0.647
Re 0.074 0.091 0.127
Re 0.983 0.045 0.944
Re 0.600 0.287 0.179
Re 0.952 0.361 0.882
Re 0.865 0.318 0.708
Th has 9 to 13 neighbours at 2.66–4.05 Å (uncounted ones from 3.54); Mn has 8 to 12 neighbours at 2.22–3.31 Å (uncounted ones from 2.92); Re has 7 to 16 neighbours at 2.52–3.87 Å (uncounted ones from 3.03).
Volume 16.09 Å³/atom. Energy +19.9 meV/atom.

S37, with 36 atoms in the cell that was calculated:
P1; a 4.678, b 8.228, c 15.335, α 79.6, β 81.2, γ 90.0
Th 0.671 0.563 0.657
Th 0.799 0.910 0.401
Th 0.254 0.615 0.492
Th 0.124 0.794 0.751
Th 0.166 0.200 0.665
Th 0.757 0.259 0.485
Mn 0.693 0.937 0.613
Mn 0.156 0.551 0.202
Mn 0.896 0.805 0.208
Mn 0.963 0.684 0.075
Mn 0.641 0.551 0.202
Mn 0.774 0.806 0.943
Mn 0.028 0.554 0.944
Mn 0.602 0.966 0.794
Mn 0.282 0.806 0.943
Mn 0.230 0.958 0.539
Mn 0.650 0.046 0.209
Mn 0.400 0.305 0.201
Mn 0.461 0.171 0.079
Mn 0.141 0.046 0.209
Mn 0.326 0.109 0.349
Mn 0.270 0.307 0.948
Mn 0.526 0.048 0.948
Mn 0.780 0.307 0.948
Re 0.567 0.580 0.867
Re 0.478 0.520 0.045
Re 0.827 0.576 0.348
Re 0.449 0.833 0.103
Re 0.359 0.773 0.284
Re 0.327 0.412 0.348
Re 0.066 0.080 0.869
Re 0.977 0.023 0.047
Re 0.597 0.263 0.807
Re 0.102 0.427 0.797
Re 0.949 0.338 0.103
Re 0.860 0.275 0.281
Th has 12 to 15 neighbours at 2.87–3.92 Å (uncounted ones from 3.49); Mn has 8 to 12 neighbours at 2.27–3.41 Å (uncounted ones from 2.79); Re has 12 to 16 neighbours at 2.49–3.28 Å (uncounted ones from 3.10).
Volume 15.93 Å³/atom. Energy +19.9 meV/atom.

S38, with 36 atoms in the cell that was calculated:
P1; a 4.674, b 8.179, c 15.497, α 100.4, β 97.5, γ 90.2
Th 0.933 0.614 0.903
Th 0.492 0.781 0.070
Th 0.454 0.268 0.922
Th 0.601 0.425 0.177
Th 0.050 0.104 0.098
Th 0.911 0.971 0.835
Mn 0.381 0.448 0.771
Mn 0.144 0.922 0.235
Mn 0.451 0.058 0.378
Mn 0.707 0.314 0.373
Mn 0.765 0.187 0.504
Mn 0.970 0.058 0.378
Mn 0.168 0.609 0.254
Mn 0.081 0.316 0.630
Mn 0.823 0.061 0.636
Mn 0.994 0.687 0.128
Mn 0.561 0.316 0.630
Mn 0.953 0.555 0.375
Mn 0.213 0.817 0.378
Mn 0.266 0.690 0.505
Mn 0.476 0.556 0.378
Mn 0.580 0.822 0.636
Mn 0.319 0.557 0.626
Mn 0.068 0.822 0.636
Re 0.356 0.100 0.713
Re 0.279 0.031 0.536
Re 0.882 0.293 0.770
Re 0.252 0.343 0.472
Re 0.679 0.788 0.293
Re 0.025 0.422 0.039
Re 0.854 0.589 0.708
Re 0.779 0.532 0.534
Re 0.640 0.082 0.238
Re 0.382 0.756 0.773
Re 0.754 0.844 0.474
Re 0.170 0.277 0.296
Th has 10 to 16 neighbours at 2.57–4.04 Å (uncounted ones from 3.53); Mn has 7 to 12 neighbours at 2.22–3.40 Å (uncounted ones from 3.11); Re has 7 to 16 neighbours at 2.37–3.45 Å (uncounted ones from 3.11).
Volume 16.04 Å³/atom. Energy +21.0 meV/atom.

S39, with 36 atoms in the cell that was calculated:
P1; a 4.660, b 8.174, c 15.162, α 92.0, β 90.0, γ 90.0
Th 0.663 0.704 0.103
Th 0.164 0.976 0.914
Th 0.164 0.348 0.079
Th 0.163 0.358 0.820
Th 0.664 0.628 0.891
Th 0.164 0.971 0.176
Mn 0.663 0.474 0.235
Mn 0.664 0.846 0.763
Mn 0.410 0.255 0.631
Mn 0.664 0.995 0.622
Mn 0.664 0.161 0.500
Mn 0.917 0.254 0.631
Mn 0.423 0.567 0.375
Mn 0.163 0.824 0.369
Mn 0.660 0.256 0.933
Mn 0.905 0.568 0.375
Mn 0.910 0.753 0.626
Mn 0.164 0.495 0.628
Mn 0.164 0.661 0.499
Mn 0.418 0.753 0.626
Mn 0.164 0.697 0.761
Mn 0.917 0.066 0.368
Mn 0.663 0.323 0.377
Mn 0.411 0.066 0.368
Re 0.663 0.807 0.295
Re 0.663 0.826 0.471
Re 0.663 0.148 0.777
Re 0.163 0.622 0.234
Re 0.164 0.998 0.529
Re 0.164 0.004 0.707
Re 0.666 0.085 0.049
Re 0.163 0.317 0.292
Re 0.164 0.323 0.470
Re 0.664 0.178 0.221
Re 0.664 0.494 0.529
Re 0.664 0.518 0.704
Th has 10 or 15 neighbours at 2.68–3.97 Å; Mn has 9 to 12 neighbours at 2.25–3.42 Å (uncounted ones from 3.46); Re has 9 to 16 neighbours at 2.29–3.49 Å (uncounted ones from 3.26).
Volume 16.04 Å³/atom. Energy +21.4 meV/atom.

S40, with 36 atoms in the cell that was calculated:
P1; a 4.646, b 8.233, c 15.622, α 76.4, β 81.5, γ 90.0
Th 0.065 0.857 0.868
Th 0.146 0.276 0.707
Th 0.555 0.209 0.890
Th 0.189 0.943 0.621
Th 0.634 0.632 0.729
Th 0.512 0.575 0.976
Mn 0.986 0.030 0.028
Mn 0.717 0.462 0.568
Mn 0.028 0.112 0.432
Mn 0.789 0.366 0.423
Mn 0.352 0.743 0.296
Mn 0.540 0.112 0.432
Mn 0.714 0.174 0.573
Mn 0.483 0.886 0.033
Mn 0.159 0.891 0.172
Mn 0.416 0.635 0.167
Mn 0.668 0.890 0.172
Mn 0.548 0.603 0.425
Mn 0.852 0.250 0.296
Mn 0.026 0.603 0.426
Mn 0.665 0.397 0.165
Mn 0.912 0.130 0.176
Mn 0.169 0.396 0.165
Mn 0.744 0.808 0.514
Re 0.956 0.692 0.088
Re 0.867 0.596 0.267
Re 0.628 0.007 0.744
Re 0.836 0.902 0.329
Re 0.248 0.328 0.505
Re 0.073 0.476 0.854
Re 0.455 0.172 0.091
Re 0.366 0.101 0.268
Re 0.284 0.860 0.433
Re 0.214 0.606 0.574
Re 0.989 0.340 0.021
Re 0.337 0.402 0.327
Th has 13 or 15 neighbours at 2.90–3.92 Å (uncounted ones from 3.50); Mn has 10 to 13 neighbours at 2.22–3.35 Å (uncounted ones from 3.35); Re has 9 to 16 neighbours at 2.38–3.42 Å (uncounted ones from 3.30).
Volume 15.95 Å³/atom. Energy +21.4 meV/atom.

S41, with 36 atoms in the cell that was calculated:
P1; a 4.664, b 8.221, c 15.629, α 103.9, β 98.6, γ 90.0
Th 0.065 0.864 0.124
Th 0.146 0.284 0.285
Th 0.555 0.213 0.103
Th 0.189 0.942 0.370
Th 0.637 0.636 0.267
Th 0.512 0.577 0.018
Mn 0.988 0.030 0.966
Mn 0.715 0.453 0.420
Mn 0.526 0.098 0.555
Mn 0.786 0.365 0.563
Mn 0.351 0.748 0.692
Mn 0.037 0.098 0.555
Mn 0.713 0.161 0.419
Mn 0.485 0.886 0.960
Mn 0.669 0.890 0.821
Mn 0.417 0.637 0.825
Mn 0.631 0.021 0.255
Mn 0.160 0.890 0.821
Mn 0.028 0.607 0.565
Mn 0.285 0.860 0.561
Mn 0.546 0.607 0.565
Mn 0.177 0.401 0.832
Mn 0.916 0.129 0.822
Mn 0.662 0.401 0.832
Re 0.957 0.693 0.905
Re 0.867 0.600 0.725
Re 0.835 0.896 0.661
Re 0.248 0.327 0.487
Re 0.072 0.488 0.140
Re 0.456 0.172 0.903
Re 0.366 0.091 0.724
Re 0.852 0.249 0.694
Re 0.215 0.612 0.422
Re 0.991 0.341 0.974
Re 0.336 0.407 0.664
Re 0.745 0.809 0.482
Th has 13 or 15 neighbours at 2.89–3.98 Å (uncounted ones from 3.47); Mn has 9 to 12 neighbours at 2.25–3.43 Å (uncounted ones from 2.91); Re has 9 to 16 neighbours at 2.42–3.40 Å (uncounted ones from 3.27).
Volume 15.97 Å³/atom. Energy +22.3 meV/atom.

S42, with 36 atoms in the cell that was calculated:
P1; a 4.713, b 8.207, c 15.388, α 103.6, β 98.8, γ 90.0
Th 0.281 0.234 0.563
Th 0.156 0.143 0.313
Th 0.709 0.464 0.417
Th 0.784 0.905 0.568
Th 0.198 0.802 0.397
Th 0.328 0.666 0.656
Mn 0.712 0.086 0.426
Mn 0.798 0.458 0.109
Mn 0.058 0.205 0.117
Mn 0.992 0.313 0.984
Mn 0.312 0.458 0.109
Mn 0.185 0.173 0.853
Mn 0.927 0.432 0.855
Mn 0.354 0.038 0.709
Mn 0.670 0.173 0.853
Mn 0.778 0.306 0.556
Mn 0.304 0.965 0.116
Mn 0.553 0.701 0.106
Mn 0.493 0.824 0.985
Mn 0.814 0.965 0.116
Mn 0.679 0.678 0.851
Mn 0.425 0.927 0.850
Mn 0.854 0.514 0.708
Mn 0.173 0.678 0.851
Re 0.387 0.391 0.774
Re 0.475 0.470 0.951
Re 0.128 0.455 0.257
Re 0.855 0.204 0.711
Re 0.506 0.162 0.012
Re 0.597 0.249 0.193
Re 0.629 0.604 0.258
Re 0.885 0.897 0.770
Re 0.976 0.972 0.952
Re 0.631 0.918 0.262
Re 0.005 0.666 0.009
Re 0.094 0.744 0.189
Th has 12 to 15 neighbours at 2.44–4.01 Å (uncounted ones from 3.64); Mn has 7 to 12 neighbours at 2.28–3.34 Å (uncounted ones from 3.05); Re has 11 to 16 neighbours at 2.52–3.43 Å (uncounted ones from 3.05).
Volume 15.87 Å³/atom. Energy +22.6 meV/atom.

S43, with 36 atoms in the cell that was calculated:
P1; a 4.640, b 8.196, c 15.657, α 76.3, β 81.5, γ 90.0
Th 0.954 0.137 0.092
Th 0.873 0.723 0.255
Th 0.465 0.786 0.072
Th 0.830 0.074 0.340
Th 0.382 0.370 0.236
Th 0.507 0.434 0.987
Mn 0.036 0.972 0.930
Mn 0.300 0.540 0.399
Mn 0.490 0.902 0.534
Mn 0.228 0.635 0.544
Mn 0.668 0.252 0.664
Mn 0.978 0.901 0.534
Mn 0.064 0.314 0.874
Mn 0.864 0.112 0.789
Mn 0.602 0.365 0.798
Mn 0.349 0.112 0.788
Mn 0.653 0.906 0.694
Mn 0.989 0.396 0.540
Mn 0.733 0.140 0.534
Mn 0.168 0.756 0.665
Mn 0.472 0.396 0.540
Mn 0.354 0.605 0.797
Mn 0.107 0.871 0.785
Mn 0.850 0.605 0.797
Re 0.535 0.116 0.932
Re 0.681 0.602 0.638
Re 0.305 0.845 0.390
Re 0.392 0.988 0.219
Re 0.183 0.099 0.634
Re 0.770 0.678 0.459
Re 0.947 0.519 0.107
Re 0.567 0.831 0.866
Re 0.801 0.395 0.396
Re 0.031 0.667 0.940
Re 0.152 0.405 0.698
Re 0.272 0.193 0.456
Th has 15 neighbours at 2.93–4.00 Å; Mn has 11 to 16 neighbours at 2.24–3.34 Å (uncounted ones from 2.84); Re has 9 to 16 neighbours at 2.47–3.44 Å (uncounted ones from 3.25).
Volume 15.88 Å³/atom. Energy +22.6 meV/atom.

S44, with 36 atoms in the cell that was calculated:
P1; a 4.641, b 8.155, c 15.700, α 103.5, β 98.5, γ 90.0
Th 0.960 0.853 0.121
Th 0.046 0.271 0.289
Th 0.452 0.207 0.101
Th 0.084 0.930 0.366
Th 0.532 0.631 0.261
Th 0.407 0.579 0.015
Mn 0.881 0.031 0.962
Mn 0.931 0.608 0.571
Mn 0.181 0.864 0.561
Mn 0.748 0.253 0.694
Mn 0.443 0.608 0.571
Mn 0.379 0.887 0.957
Mn 0.063 0.398 0.824
Mn 0.808 0.132 0.816
Mn 0.562 0.399 0.824
Mn 0.763 0.600 0.724
Mn 0.423 0.107 0.563
Mn 0.688 0.370 0.574
Mn 0.248 0.752 0.694
Mn 0.943 0.106 0.563
Mn 0.567 0.890 0.819
Mn 0.311 0.636 0.822
Mn 0.054 0.891 0.819
Mn 0.147 0.323 0.493
Re 0.615 0.463 0.426
Re 0.350 0.176 0.900
Re 0.262 0.099 0.723
Re 0.613 0.154 0.424
Re 0.520 0.994 0.239
Re 0.233 0.407 0.666
Re 0.644 0.822 0.486
Re 0.969 0.469 0.136
Re 0.850 0.688 0.899
Re 0.115 0.612 0.427
Re 0.885 0.344 0.969
Re 0.732 0.903 0.664
Th has 13 or 15 neighbours at 2.86–3.91 Å (uncounted ones from 3.51); Mn has 10 to 16 neighbours at 2.23–3.34 Å; Re has 9 to 16 neighbours at 2.52–3.50 Å (uncounted ones from 3.08).
Volume 15.86 Å³/atom. Energy +22.6 meV/atom.

S45, with 36 atoms in the cell that was calculated:
P1; a 4.679, b 8.221, c 15.590, α 76.1, β 81.5, γ 89.9
Th 0.936 0.134 0.127
Th 0.855 0.716 0.289
Th 0.449 0.788 0.106
Th 0.811 0.055 0.374
Th 0.361 0.363 0.270
Th 0.486 0.418 0.021
Mn 0.016 0.967 0.967
Mn 0.286 0.546 0.425
Mn 0.471 0.896 0.562
Mn 0.212 0.633 0.571
Mn 0.654 0.248 0.694
Mn 0.967 0.895 0.562
Mn 0.286 0.834 0.424
Mn 0.520 0.110 0.963
Mn 0.336 0.106 0.821
Mn 0.576 0.352 0.827
Mn 0.370 0.975 0.259
Mn 0.847 0.108 0.822
Mn 0.975 0.391 0.567
Mn 0.718 0.137 0.562
Mn 0.161 0.755 0.693
Mn 0.456 0.391 0.567
Mn 0.097 0.869 0.820
Mn 0.338 0.600 0.830
Re 0.048 0.297 0.908
Re 0.139 0.400 0.725
Re 0.167 0.097 0.664
Re 0.753 0.671 0.490
Re 0.922 0.510 0.142
Re 0.546 0.831 0.905
Re 0.638 0.904 0.723
Re 0.786 0.388 0.423
Re 0.018 0.662 0.980
Re 0.835 0.600 0.831
Re 0.664 0.595 0.666
Re 0.256 0.188 0.484
Th has 13 or 15 neighbours at 2.89–4.00 Å (uncounted ones from 3.47); Mn has 9 to 12 neighbours at 2.25–3.43 Å (uncounted ones from 3.26); Re has 9 to 16 neighbours at 2.33–3.43 Å (uncounted ones from 3.26).
Volume 15.98 Å³/atom. Energy +22.9 meV/atom.

S46, with 36 atoms in the cell that was calculated:
P1; a 4.656, b 8.215, c 15.244, α 99.3, β 98.7, γ 90.0
Th 0.316 0.443 0.631
Th 0.185 0.082 0.371
Th 0.731 0.359 0.461
Th 0.860 0.213 0.718
Th 0.817 0.801 0.632
Th 0.225 0.736 0.448
Mn 0.337 0.436 0.167
Mn 0.087 0.180 0.175
Mn 0.020 0.305 0.040
Mn 0.830 0.436 0.167
Mn 0.210 0.187 0.908
Mn 0.956 0.439 0.912
Mn 0.379 0.030 0.755
Mn 0.699 0.187 0.908
Mn 0.755 0.025 0.509
Mn 0.848 0.937 0.177
Mn 0.583 0.679 0.167
Mn 0.522 0.818 0.045
Mn 0.329 0.937 0.177
Mn 0.122 0.707 0.245
Mn 0.717 0.686 0.915
Mn 0.456 0.944 0.912
Mn 0.884 0.575 0.768
Mn 0.200 0.687 0.915
Re 0.290 0.070 0.578
Re 0.416 0.422 0.833
Re 0.036 0.653 0.073
Re 0.156 0.411 0.313
Re 0.534 0.154 0.069
Re 0.624 0.210 0.249
Re 0.655 0.564 0.313
Re 0.917 0.915 0.834
Re 0.006 0.968 0.013
Re 0.387 0.730 0.774
Re 0.506 0.470 0.011
Re 0.660 0.873 0.320
Th has 12 or 15 neighbours at 2.81–4.09 Å (uncounted ones from 3.93); Mn has 9 to 14 neighbours at 2.24–3.36 Å (uncounted ones from 2.92); Re has 10 to 16 neighbours at 2.50–3.40 Å (uncounted ones from 2.92).
Volume 15.79 Å³/atom. Energy +22.9 meV/atom.

S47, with 36 atoms in the cell that was calculated:
P1; a 4.656, b 8.190, c 15.652, α 103.2, β 98.5, γ 90.0
Th 0.064 0.860 0.127
Th 0.144 0.277 0.287
Th 0.552 0.209 0.104
Th 0.187 0.945 0.372
Th 0.634 0.636 0.265
Th 0.509 0.575 0.017
Mn 0.983 0.028 0.967
Mn 0.711 0.454 0.423
Mn 0.953 0.686 0.906
Mn 0.530 0.105 0.563
Mn 0.786 0.365 0.572
Mn 0.034 0.104 0.563
Mn 0.712 0.164 0.425
Mn 0.480 0.882 0.961
Mn 0.676 0.891 0.828
Mn 0.416 0.634 0.832
Mn 0.153 0.891 0.827
Mn 0.019 0.605 0.564
Mn 0.279 0.863 0.558
Mn 0.848 0.249 0.696
Mn 0.545 0.605 0.563
Mn 0.166 0.395 0.829
Mn 0.910 0.129 0.819
Mn 0.664 0.395 0.829
Re 0.865 0.591 0.730
Re 0.347 0.749 0.695
Re 0.624 0.008 0.248
Re 0.831 0.908 0.663
Re 0.245 0.328 0.490
Re 0.069 0.478 0.138
Re 0.452 0.171 0.904
Re 0.363 0.101 0.727
Re 0.210 0.610 0.421
Re 0.986 0.337 0.973
Re 0.333 0.397 0.666
Re 0.741 0.813 0.483
Th has 13 or 15 neighbours at 2.85–3.90 Å (uncounted ones from 3.49); Mn has 8 to 13 neighbours at 2.21–3.43 Å (uncounted ones from 2.84); Re has 9 to 16 neighbours at 2.43–3.41 Å (uncounted ones from 3.20).
Volume 15.95 Å³/atom. Energy +23.1 meV/atom.

S48, with 36 atoms in the cell that was calculated:
P1; a 4.655, b 8.220, c 15.336, α 101.0, β 98.7, γ 90.0
Th 0.673 0.587 0.345
Th 0.799 0.894 0.597
Th 0.257 0.611 0.515
Th 0.125 0.798 0.249
Th 0.170 0.210 0.339
Th 0.761 0.246 0.522
Mn 0.696 0.955 0.391
Mn 0.156 0.551 0.804
Mn 0.898 0.806 0.796
Mn 0.966 0.689 0.931
Mn 0.649 0.551 0.804
Mn 0.288 0.814 0.062
Mn 0.029 0.560 0.058
Mn 0.608 0.981 0.215
Mn 0.775 0.814 0.062
Mn 0.657 0.049 0.794
Mn 0.402 0.307 0.804
Mn 0.463 0.176 0.926
Mn 0.137 0.050 0.794
Mn 0.862 0.275 0.726
Mn 0.786 0.314 0.057
Mn 0.529 0.057 0.059
Mn 0.102 0.434 0.204
Mn 0.272 0.314 0.056
Re 0.569 0.583 0.139
Re 0.949 0.339 0.899
Re 0.828 0.568 0.659
Re 0.450 0.838 0.901
Re 0.361 0.773 0.722
Re 0.230 0.948 0.459
Re 0.329 0.415 0.660
Re 0.068 0.091 0.137
Re 0.979 0.027 0.958
Re 0.599 0.280 0.199
Re 0.480 0.526 0.960
Re 0.325 0.105 0.649
Th has 11 to 15 neighbours at 2.80–3.86 Å (uncounted ones from 3.90); Mn has 10 to 14 neighbours at 2.23–3.35 Å (uncounted ones from 3.25); Re has 10 to 16 neighbours at 2.51–3.38 Å (uncounted ones from 3.14).
Volume 15.81 Å³/atom. Energy +24.2 meV/atom.

S49, with 36 atoms in the cell that was calculated:
P1; a 4.655, b 8.230, c 15.244, α 91.1, β 98.8, γ 90.0
Th 0.668 0.610 0.334
Th 0.800 0.002 0.600
Th 0.256 0.749 0.511
Th 0.215 0.163 0.430
Th 0.768 0.391 0.533
Th 0.626 0.194 0.252
Mn 0.692 0.945 0.383
Mn 0.650 0.598 0.810
Mn 0.900 0.856 0.801
Mn 0.966 0.694 0.934
Mn 0.161 0.598 0.810
Mn 0.290 0.779 0.063
Mn 0.028 0.519 0.056
Mn 0.605 0.857 0.211
Mn 0.774 0.779 0.063
Mn 0.154 0.914 0.307
Mn 0.146 0.094 0.802
Mn 0.406 0.353 0.811
Mn 0.466 0.181 0.932
Mn 0.656 0.094 0.802
Mn 0.784 0.274 0.063
Mn 0.532 0.023 0.063
Mn 0.103 0.387 0.205
Mn 0.280 0.273 0.063
Re 0.570 0.531 0.140
Re 0.482 0.523 0.965
Re 0.832 0.669 0.666
Re 0.100 0.697 0.201
Re 0.452 0.854 0.905
Re 0.363 0.842 0.726
Re 0.331 0.509 0.664
Re 0.072 0.024 0.145
Re 0.981 0.020 0.963
Re 0.330 0.191 0.659
Re 0.953 0.348 0.907
Re 0.864 0.344 0.730
Th has 9 to 15 neighbours at 2.73–3.78 Å (uncounted ones from 3.45); Mn has 8 to 13 neighbours at 2.26–3.44 Å (uncounted ones from 3.11); Re has 11 to 16 neighbours at 2.37–3.45 Å (uncounted ones from 3.06).
Volume 16.03 Å³/atom. Energy +24.3 meV/atom.

S50, with 36 atoms in the cell that was calculated:
P1; a 4.674, b 8.206, c 15.589, α 76.6, β 81.4, γ 90.0
Th 0.051 0.361 0.901
Th 0.457 0.280 0.084
Th 0.538 0.704 0.923
Th 0.414 0.613 0.170
Th 0.965 0.924 0.067
Th 0.087 0.983 0.820
Mn 0.616 0.532 0.765
Mn 0.887 0.101 0.223
Mn 0.577 0.950 0.365
Mn 0.319 0.696 0.360
Mn 0.255 0.809 0.491
Mn 0.058 0.950 0.365
Mn 0.532 0.087 0.931
Mn 0.121 0.677 0.759
Mn 0.936 0.669 0.618
Mn 0.177 0.915 0.625
Mn 0.889 0.391 0.220
Mn 0.448 0.671 0.619
Mn 0.073 0.455 0.360
Mn 0.814 0.193 0.368
Mn 0.762 0.316 0.490
Mn 0.568 0.455 0.360
Mn 0.697 0.431 0.618
Mn 0.938 0.163 0.628
Re 0.648 0.864 0.705
Re 0.740 0.962 0.522
Re 0.768 0.657 0.462
Re 0.355 0.229 0.287
Re 0.980 0.560 0.043
Re 0.146 0.395 0.702
Re 0.239 0.466 0.521
Re 0.388 0.946 0.221
Re 0.617 0.224 0.777
Re 0.435 0.163 0.629
Re 0.265 0.155 0.464
Re 0.858 0.746 0.282
Th has 13 or 15 neighbours at 2.88–3.94 Å (uncounted ones from 3.49); Mn has 9 to 12 neighbours at 2.25–3.41 Å (uncounted ones from 3.27); Re has 9 to 16 neighbours at 2.32–3.45 Å (uncounted ones from 3.27).
Volume 15.96 Å³/atom. Energy +24.4 meV/atom.

S51, with 36 atoms in the cell that was calculated:
Cm; a 29.533, b 4.693, c 8.253, α 90.0, β 99.0, γ 90.0
Th 2a 0.540 0.000 0.694
Th 2a 0.957 0.000 0.655
Th 2a 0.538 0.500 0.349
Th 2a 0.923 0.000 0.019
Th 2a 0.953 0.500 0.318
Th 2a 0.572 0.500 0.983
Mn 2a 0.883 0.500 0.490
Mn 4b 0.819 0.246 0.879
Mn 2a 0.811 0.500 0.612
Mn 2a 0.751 0.500 0.764
Mn 4b 0.686 0.756 0.631
Mn 2a 0.681 0.500 0.887
Mn 2a 0.974 0.500 0.893
Mn 2a 0.523 0.000 0.118
Mn 4b 0.813 0.741 0.370
Mn 2a 0.818 0.000 0.113
Mn 2a 0.748 0.000 0.238
Mn 4b 0.681 0.259 0.124
Mn 2a 0.687 0.000 0.387
Mn 2a 0.855 0.500 0.148
Re 2a 0.612 0.000 0.504
Re 2a 0.643 0.000 0.858
Re 2a 0.734 0.000 0.909
Re 2a 0.891 0.500 0.797
Re 2a 0.612 0.500 0.665
Re 2a 0.765 0.000 0.594
Re 2a 0.855 0.000 0.642
Re 2a 0.643 0.500 0.354
Re 2a 0.733 0.500 0.407
Re 2a 0.885 0.000 0.339
Re 2a 0.607 0.000 0.186
Re 2a 0.765 0.500 0.093
Th has 12 or 15 neighbours at 2.68–4.02 Å (uncounted ones from 3.61); Mn has 7 to 13 neighbours at 2.16–3.43 Å (uncounted ones from 2.82); Re has 11 to 16 neighbours at 2.48–3.51 Å (uncounted ones from 3.06).
Volume 15.69 Å³/atom. Energy +24.9 meV/atom.

S52, with 36 atoms in the cell that was calculated:
P1; a 4.650, b 8.164, c 15.729, α 76.3, β 81.5, γ 90.0
Th 0.938 0.144 0.123
Th 0.857 0.726 0.284
Th 0.450 0.791 0.099
Th 0.815 0.073 0.369
Th 0.368 0.370 0.260
Th 0.492 0.419 0.015
Mn 0.020 0.967 0.962
Mn 0.472 0.899 0.564
Mn 0.213 0.632 0.573
Mn 0.653 0.245 0.695
Mn 0.964 0.899 0.564
Mn 0.523 0.111 0.957
Mn 0.336 0.105 0.820
Mn 0.588 0.361 0.824
Mn 0.844 0.105 0.820
Mn 0.638 0.901 0.724
Mn 0.971 0.390 0.571
Mn 0.719 0.135 0.563
Mn 0.153 0.751 0.695
Mn 0.458 0.390 0.571
Mn 0.832 0.602 0.825
Mn 0.093 0.866 0.815
Mn 0.343 0.602 0.825
Mn 0.257 0.181 0.486
Re 0.287 0.532 0.427
Re 0.049 0.307 0.903
Re 0.138 0.402 0.726
Re 0.289 0.850 0.420
Re 0.377 0.998 0.246
Re 0.168 0.095 0.664
Re 0.755 0.678 0.491
Re 0.931 0.528 0.135
Re 0.553 0.824 0.897
Re 0.787 0.383 0.427
Re 0.016 0.654 0.969
Re 0.667 0.597 0.667
Th has 13 or 15 neighbours at 2.87–3.91 Å (uncounted ones from 3.53); Mn has 10 to 16 neighbours at 2.24–3.48 Å (uncounted ones from 2.81); Re has 9 to 16 neighbours at 2.53–3.50 Å (uncounted ones from 3.11).
Volume 15.93 Å³/atom. Energy +25.2 meV/atom.

S53, with 36 atoms in the cell that was calculated:
P1; a 4.661, b 8.214, c 15.278, α 99.6, β 98.8, γ 90.0
Th 0.674 0.561 0.348
Th 0.805 0.924 0.609
Th 0.258 0.640 0.516
Th 0.129 0.791 0.257
Th 0.173 0.194 0.345
Th 0.764 0.266 0.527
Mn 0.647 0.555 0.804
Mn 0.899 0.810 0.799
Mn 0.966 0.687 0.932
Mn 0.158 0.555 0.804
Mn 0.287 0.806 0.064
Mn 0.031 0.553 0.063
Mn 0.609 0.966 0.217
Mn 0.777 0.806 0.064
Mn 0.234 0.974 0.465
Mn 0.140 0.055 0.797
Mn 0.401 0.309 0.804
Mn 0.464 0.174 0.928
Mn 0.657 0.055 0.797
Mn 0.330 0.121 0.659
Mn 0.785 0.306 0.057
Mn 0.529 0.047 0.059
Mn 0.273 0.306 0.057
Mn 0.863 0.286 0.728
Re 0.701 0.936 0.400
Re 0.569 0.578 0.139
Re 0.480 0.522 0.961
Re 0.829 0.582 0.660
Re 0.451 0.837 0.903
Re 0.361 0.782 0.723
Re 0.329 0.420 0.660
Re 0.069 0.078 0.137
Re 0.979 0.025 0.959
Re 0.599 0.260 0.199
Re 0.104 0.421 0.210
Re 0.950 0.341 0.901
Th has 12 or 15 neighbours at 2.78–4.11 Å (uncounted ones from 3.98); Mn has 8 to 14 neighbours at 2.25–3.41 Å (uncounted ones from 2.80); Re has 10 to 16 neighbours at 2.46–3.35 Å (uncounted ones from 3.10).
Volume 15.83 Å³/atom. Energy +25.3 meV/atom.

S54, with 36 atoms in the cell that was calculated:
P1; a 4.670, b 8.220, c 15.614, α 103.9, β 98.6, γ 90.0
Th 0.795 0.137 0.589
Th 0.714 0.720 0.428
Th 0.306 0.789 0.610
Th 0.671 0.059 0.342
Th 0.224 0.366 0.447
Th 0.347 0.424 0.694
Mn 0.874 0.969 0.749
Mn 0.146 0.550 0.292
Mn 0.827 0.899 0.154
Mn 0.073 0.637 0.146
Mn 0.512 0.245 0.025
Mn 0.328 0.899 0.154
Mn 0.146 0.840 0.293
Mn 0.374 0.103 0.751
Mn 0.705 0.105 0.894
Mn 0.228 0.979 0.457
Mn 0.190 0.105 0.894
Mn 0.316 0.394 0.149
Mn 0.577 0.139 0.155
Mn 0.011 0.752 0.021
Mn 0.833 0.394 0.149
Mn 0.190 0.612 0.886
Mn 0.948 0.870 0.897
Mn 0.697 0.612 0.886
Re 0.903 0.307 0.806
Re 0.996 0.406 0.993
Re 0.444 0.363 0.889
Re 0.026 0.098 0.053
Re 0.613 0.674 0.227
Re 0.788 0.515 0.574
Re 0.406 0.826 0.812
Re 0.496 0.903 0.992
Re 0.646 0.391 0.293
Re 0.870 0.660 0.740
Re 0.525 0.603 0.051
Re 0.116 0.193 0.232
Th has 13 or 15 neighbours at 2.93–3.99 Å (uncounted ones from 3.47); Mn has 9 to 12 neighbours at 2.25–3.48 Å (uncounted ones from 3.26); Re has 9 to 16 neighbours at 2.38–3.41 Å (uncounted ones from 3.26).
Volume 15.97 Å³/atom. Energy +25.4 meV/atom.

The lowest state's formation energy from the elements is -0.023 eV per atom. It lies at +81.5 meV/atom against the lowest mixture of the competing phases that were tried.
